# Phonon polaritons: K3CrB2O6, polymorph S2

The nominal charges in K3CrB2O6 are K +1, Cr +3, B +3 and O -2.

The modes are from r²SCAN+rVV10 with a Hubbard U of 3.67 eV on Cr, and the response to a field from HSE06, in our DFT code. The log of the vibrations tells of the spins and the U.

Light and a polar vibration of the same frequency mix into a phonon polariton. Its wave vector is k = 2πν√ε(ν), where ε(ν) is ε∞ plus each mode's S/(ν₀² − ν²). The strengths S follow from the Born charges and the modes, and are printed in the log of the infrared spectrum.

With ε∞ of 2.550, 2.981 and 2.643 along x, y and z, and without damping, these give the following. A dash marks a negative permittivity, at which no wave travels. Only the diagonal is used, which is approximate in a crystal of this low symmetry.

| cm⁻¹ | ε xx | ε yy | ε zz | k/2π along x, y, z's fields (cm⁻¹) |
| --- | --- | --- | --- | --- |
| 20.4 | 6.70 | 7.49 | 7.18 | 53 56 55 |
| 40.4 | 7.12 | 7.84 | 8.22 | 108 113 116 |
| 60.4 | 7.79 | 9.60 | -757.44 | 169 187 – |
| 80.4 | 19.21 | 6.42 | 5.94 | 352 204 196 |
| 100.4 | 2.88 | 2.87 | 7.98 | 170 170 284 |
| 120.4 | 4.82 | 8.33 | 4.59 | 264 348 258 |
| 140.4 | 4.06 | 20.84 | 6.71 | 283 641 364 |
| 160.4 | 0.77 | -1.26 | 3.66 | 141 – 307 |
| 180.4 | 10.55 | 8.09 | 8.72 | 586 513 533 |
| 200.4 | 11.85 | 4.23 | -89.18 | 690 412 – |
| 220.4 | -5.20 | 4.83 | 0.54 | – 485 162 |
| 240.4 | 0.40 | 5.77 | 3.98 | 152 577 479 |
| 260.4 | 1.32 | 6.95 | 0.07 | 299 687 70 |
| 280.4 | 2.58 | 20.86 | 8.97 | 450 1281 840 |
| 300.4 | 3.61 | 4.85 | 3.02 | 570 662 522 |
| 320.4 | -9.80 | 5.93 | 0.65 | – 780 258 |
| 340.4 | 3.82 | 7.04 | 4.51 | 665 903 723 |
| 360.4 | 4.01 | 7.92 | 3.11 | 721 1014 635 |
| 380.4 | -9.43 | 9.60 | 6.03 | – 1179 934 |
| 400.4 | -0.12 | 13.96 | 11.70 | – 1496 1370 |
| 420.4 | 1.36 | 21.88 | -46.91 | 490 1966 – |
| 440.4 | 0.40 | 2584.01 | -4.32 | 278 22387 – |
| 460.4 | 1.55 | -13.56 | -0.88 | 573 – – |
| 480.4 | 1.92 | -4.83 | 0.39 | 665 – 299 |
| 500.4 | 2.19 | -1.89 | 1.08 | 740 – 520 |
| 520.4 | 2.47 | -0.37 | 1.55 | 817 – 649 |
| 540.4 | 3.00 | 0.60 | 1.98 | 935 417 760 |
| 560.4 | -6.58 | 2.05 | 2.37 | – 802 863 |
| 580.4 | 1.66 | 1.49 | 1.91 | 747 708 802 |
| 600.4 | 2.09 | 2.01 | 2.24 | 867 851 900 |
| 620.4 | 2.28 | 2.51 | 2.48 | 937 982 976 |
| 640.4 | 2.42 | 3.42 | 2.71 | 996 1184 1054 |
| 660.4 | 2.55 | -5.76 | 3.02 | 1055 – 1148 |
| 680.4 | 2.75 | 1.36 | 3.64 | 1128 792 1298 |
| 700.4 | 2.65 | 2.12 | 2.77 | 1140 1020 1165 |
| 720.4 | 3.74 | 2.49 | 7.01 | 1393 1137 1907 |
| 740.4 | 26.03 | 2.91 | 80.22 | 3777 1263 6632 |
| 760.4 | 2.14 | 2.49 | 0.80 | 1112 1199 679 |
| 780.4 | 2.39 | 2.20 | 1.57 | 1205 1158 979 |
| 800.4 | 2.50 | 2.61 | 1.90 | 1266 1293 1103 |
| 820.4 | 2.58 | 2.79 | 2.09 | 1319 1371 1187 |
| 840.4 | 2.65 | 2.92 | 2.23 | 1368 1437 1256 |
| 860.4 | 2.71 | 3.04 | 2.34 | 1417 1499 1316 |
| 880.4 | 2.77 | 3.14 | 2.43 | 1466 1560 1374 |
| 900.4 | 2.85 | 3.26 | 2.54 | 1519 1626 1434 |
| 920.4 | 3.12 | 3.18 | 1.71 | 1626 1640 1202 |
| 940.4 | 2.88 | 3.34 | 2.56 | 1595 1718 1506 |
| 960.4 | 2.97 | 3.45 | 2.65 | 1655 1783 1563 |
| 980.4 | 3.05 | 3.54 | 2.72 | 1713 1845 1617 |
| 1000.4 | 3.14 | 3.64 | 2.79 | 1774 1909 1671 |
| 1020.4 | 3.25 | 3.75 | 2.86 | 1840 1975 1726 |
| 1040.4 | 3.39 | 3.86 | 2.94 | 1915 2045 1784 |
| 1060.4 | 3.56 | 4.00 | 3.03 | 2002 2120 1847 |
| 1080.4 | 3.81 | 4.15 | 3.15 | 2108 2201 1917 |
| 1100.4 | 4.18 | 4.34 | 3.30 | 2249 2293 1999 |
| 1120.4 | 4.81 | 4.60 | 3.53 | 2458 2404 2104 |
| 1140.4 | 6.22 | 5.06 | 3.95 | 2845 2565 2268 |
| 1160.4 | 13.03 | 8.25 | 5.54 | 4189 3334 2732 |
| 1180.4 | 6.76 | 4.34 | 6.73 | 3069 2459 3063 |
| 1200.4 | -3.40 | 5.07 | 1.13 | – 2703 1275 |
| 1220.4 | -0.33 | 5.78 | 2.47 | – 2935 1919 |
| 1240.4 | 0.69 | 6.73 | 3.10 | 1028 3217 2183 |
| 1260.4 | 1.26 | 8.28 | 3.77 | 1414 3627 2446 |
| 1280.4 | 1.75 | 11.56 | 5.00 | 1692 4354 2864 |
| 1300.4 | 2.85 | 23.74 | 10.22 | 2196 6336 4157 |
| 1320.4 | 0.06 | -53.58 | -8.22 | 314 – – |
| 1340.4 | 1.23 | -9.25 | -0.90 | 1486 – – |
| 1360.4 | 1.52 | -3.93 | 0.43 | 1676 – 894 |
| 1380.4 | 1.67 | -1.85 | 1.00 | 1785 – 1382 |
| 1400.4 | 1.78 | -0.68 | 1.32 | 1867 – 1611 |
| 1420.4 | 1.86 | -0.19 | 1.53 | 1936 – 1758 |
| 1440.4 | 1.92 | 0.36 | 1.68 | 1995 860 1866 |
| 1460.4 | 1.97 | 0.71 | 1.79 | 2050 1234 1953 |
| 1480.4 | 2.01 | 0.98 | 1.87 | 2101 1468 2027 |
| 1500.4 | 2.05 | 1.19 | 1.94 | 2148 1639 2092 |
| 1520.4 | 2.08 | 1.36 | 2.00 | 2194 1775 2150 |
| 1540.4 | 2.11 | 1.50 | 2.05 | 2238 1889 2205 |
| 1560.4 | 2.14 | 1.62 | 2.09 | 2280 1987 2256 |
| 1580.4 | 2.16 | 1.72 | 2.13 | 2322 2074 2304 |
| 1600.4 | 2.18 | 1.81 | 2.16 | 2362 2153 2350 |
| 1620.4 | 2.20 | 1.89 | 2.18 | 2401 2225 2395 |
| 1640.4 | 2.21 | 1.95 | 2.21 | 2440 2292 2438 |
| 1660.4 | 2.23 | 2.01 | 2.23 | 2478 2355 2480 |
| 1680.4 | 2.24 | 2.06 | 2.25 | 2516 2415 2521 |
| 1700.4 | 2.26 | 2.11 | 2.27 | 2553 2472 2562 |
| 1720.4 | 2.27 | 2.16 | 2.29 | 2590 2526 2601 |
| 1740.4 | 2.28 | 2.20 | 2.30 | 2627 2579 2640 |
| 1760.4 | 2.29 | 2.23 | 2.32 | 2663 2630 2679 |
| 1780.4 | 2.30 | 2.26 | 2.33 | 2699 2679 2717 |

Where some of the whole tensor's principal values are negative and others positive the crystal is hyperbolic, and guides light on cones. These are the ranges over which the number of negative values stays the same, leaving out those narrower than 3 cm⁻¹:

| From (cm⁻¹) | To (cm⁻¹) | Signs |
| --- | --- | --- |
| 60 | 66 | one principal value negative |
| 85 | 97 | one principal value negative |
| 105 | 109 | one principal value negative |
| 156 | 159 | one principal value negative |
| 188 | 192 | one principal value negative |
| 199 | 207 | one principal value negative |
| 207 | 212 | two negative |
| 213 | 217 | two negative |
| 217 | 240 | one principal value negative |
| 255 | 261 | one principal value negative |
| 319 | 323 | one principal value negative |
| 375 | 401 | one principal value negative |
| 417 | 424 | one principal value negative |
| 425 | 434 | one principal value negative |
| 434 | 439 | two negative |
| 441 | 472 | two negative |
| 473 | 527 | one principal value negative |
| 658 | 666 | one principal value negative |
| 727 | 736 | one principal value negative |
| 741 | 753 | one principal value negative |
| 1169 | 1185 | one principal value negative |
| 1187 | 1228 | one principal value negative |
| 1316 | 1354 | two negative |
| 1354 | 1409 | one principal value negative |
| 1411 | 1426 | one principal value negative |

A flat face binds a surface polariton near where ε rises through −1, and a small sphere resonates where it rises through −2. Taking each axis as if it were isotropic, and leaving out crossings that lie within 1 cm⁻¹ of a mode with strength along that axis:

| Axis | ε = −1 (cm⁻¹) | ε = −2 (cm⁻¹) |
| --- | --- | --- |
| x | 94, 137, 192, 232, 323, 358, 394, 437, 562, 565, 728, 742, 1176, 1213, 1317 | 93, 136, 192, 228, 322, 358, 390, 436, 562, 728, 742, 1176, 1206, 1315 |
| y | 71, 99, 150, 161, 186, 285, 511, 664, 768, 1167, 1394, 1412 | 71, 99, 150, 160, 186, 284, 499, 663, 768, 1166, 1378 |
| z | 66, 86, 108, 216, 259, 286, 358, 459, 565, 695, 731, 748, 1171, 1193, 1340 | 65, 107, 212, 214, 258, 286, 358, 451, 694, 731, 746, 1171, 1191, 1333 |

With a break of under 0.5 cm⁻¹ taken as none, the widest band in which ε is under −1 is 1185.8–1213.0 cm⁻¹ along x, 1315.0–1394.2 cm⁻¹ along y and 417.3–459.1 cm⁻¹ along z. Such a band can end within 1 cm⁻¹ of a mode, and so at a crossing that the table leaves out.

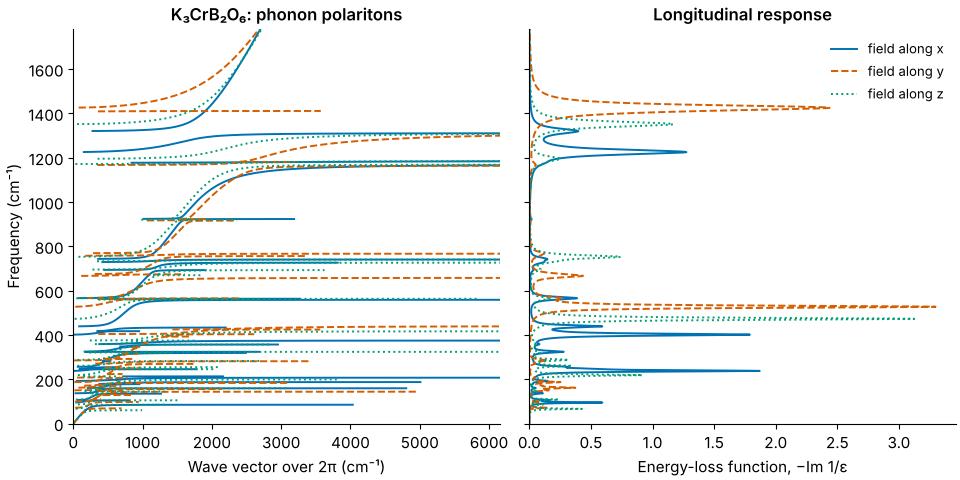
Left: the dispersion of light in polymorph S2 of K3CrB2O6, without damping, for a field along each Cartesian axis. No wave travels where a curve is missing. Right: the energy-loss function with the assumed widths, which peaks at the longitudinal frequencies.

The widest ranges over which it is hyperbolic without a break, on a grid with steps of 0.30 cm⁻¹, are 417–527, 1316–1409 and 1169–1228 cm⁻¹.
